# Photoelasticity: MoXeO3, polymorph S227

The nominal charges in MoXeO3 are Mo +4, Xe +2 and O -2.

The modes are from r²SCAN+rVV10, and the response to a field from r²SCAN, in our DFT code.

A strain changes the refractive indices. The photoelastic tensor p is the slope of the inverse of ε∞ against the strain.

The relaxed cell was strained in each of the six ways, in both senses, with the atoms held at their fractional places. The stress in GPa, positive in tension, and the forces in eV/Å are from r²SCAN+rVV10 on a mesh of 5×4×2 k-points. ε∞ is from r²SCAN on a mesh of 4×3×2. That was only the starting mesh: at a gap of 1.51 eV our DFT code was left to choose the final one, which needn't settle ε∞ itself, and a finer start needn't end on a finer mesh. Shears are engineering strains, and tensors are listed as xx, yy, zz, yz, xz and xy. Our DFT code returned:

```
strain xx +1%
stress 2.4581 0.4954 0.3410 0.0000 -0.0545 0.0000
ε∞ 2.955120 3.820514 3.414105 0.000000 -0.138846 0.000000
O1 0.05551 -0.06229 0.04787
O2 -0.06881 -0.08120 0.00104
O3 0.88183 0.01755 -0.01518
O4 -0.88183 -0.01755 0.01518
O5 0.00837 0.01554 -0.06447
O6 -0.00837 -0.01554 0.06447
O7 -0.05551 0.06229 -0.04787
O8 0.06881 0.08120 -0.00104
O9 0.03499 0.01005 -0.07833
O10 -0.03499 -0.01005 0.07833
O11 -0.60708 -0.02155 0.07104
O12 0.60708 0.02155 -0.07104
O13 0.06881 -0.08120 -0.00104
O14 -0.05551 -0.06229 -0.04787
O15 0.88183 -0.01755 -0.01518
O16 -0.88183 0.01755 0.01518
O17 0.00837 -0.01554 -0.06447
O18 -0.00837 0.01554 0.06447
O19 -0.06881 0.08120 0.00104
O20 0.05551 0.06229 0.04787
O21 0.03499 -0.01005 -0.07833
O22 -0.03499 0.01005 0.07833
O23 -0.60708 0.02155 0.07104
O24 0.60708 -0.02155 -0.07104
Mo1 -0.59368 -0.02514 0.04949
Mo2 0.59368 0.02514 -0.04949
Mo3 -0.69906 -0.00793 -0.02808
Mo4 0.69906 0.00793 0.02808
Mo5 -0.59368 0.02514 0.04949
Mo6 0.59368 -0.02514 -0.04949
Mo7 -0.69906 0.00793 -0.02808
Mo8 0.69906 -0.00793 0.02808
Xe1 0.00145 0.00050 0.00072
Xe2 -0.00145 -0.00050 -0.00072
Xe3 -0.01248 -0.00017 -0.00007
Xe4 0.01248 0.00017 0.00007
Xe5 0.00145 -0.00050 0.00072
Xe6 -0.00145 0.00050 -0.00072
Xe7 -0.01248 0.00017 -0.00007
Xe8 0.01248 -0.00017 0.00007

strain xx -1%
stress -2.6727 -0.5118 -0.3555 0.0000 0.0558 0.0000
ε∞ 2.963617 3.819169 3.429865 0.000000 -0.139115 0.000000
O1 -0.05609 0.06579 -0.04888
O2 0.06657 0.07872 -0.00059
O3 -0.95617 -0.01972 0.01461
O4 0.95617 0.01972 -0.01461
O5 -0.00670 -0.01703 0.06871
O6 0.00670 0.01703 -0.06871
O7 0.05609 -0.06579 0.04888
O8 -0.06657 -0.07872 0.00059
O9 -0.03440 -0.01210 0.08256
O10 0.03440 0.01210 -0.08256
O11 0.65806 0.02527 -0.07860
O12 -0.65806 -0.02527 0.07860
O13 -0.06657 0.07872 0.00059
O14 0.05609 0.06579 0.04888
O15 -0.95617 0.01972 0.01461
O16 0.95617 -0.01972 -0.01461
O17 -0.00670 0.01703 0.06871
O18 0.00670 -0.01703 -0.06871
O19 0.06657 -0.07872 -0.00059
O20 -0.05609 -0.06579 -0.04888
O21 -0.03440 0.01210 0.08256
O22 0.03440 -0.01210 -0.08256
O23 0.65806 -0.02527 -0.07860
O24 -0.65806 0.02527 0.07860
Mo1 0.65881 0.02457 -0.05060
Mo2 -0.65881 -0.02457 0.05060
Mo3 0.75895 0.00897 0.02800
Mo4 -0.75895 -0.00897 -0.02800
Mo5 0.65881 -0.02457 -0.05060
Mo6 -0.65881 0.02457 0.05060
Mo7 0.75895 -0.00897 0.02800
Mo8 -0.75895 0.00897 -0.02800
Xe1 -0.00134 -0.00070 -0.00075
Xe2 0.00134 0.00070 0.00075
Xe3 0.01388 -0.00001 -0.00032
Xe4 -0.01388 0.00001 0.00032
Xe5 -0.00134 0.00070 -0.00075
Xe6 0.00134 -0.00070 0.00075
Xe7 0.01388 0.00001 -0.00032
Xe8 -0.01388 -0.00001 0.00032

strain yy +1%
stress 0.4869 2.0499 0.3371 0.0000 0.0979 0.0000
ε∞ 2.942697 3.841997 3.407761 0.000000 -0.139442 0.000000
O1 0.10348 0.03236 0.08841
O2 -0.12527 -0.02328 0.04424
O3 0.06212 -0.00070 -0.00331
O4 -0.06212 0.00070 0.00331
O5 -0.00251 0.03454 -0.04423
O6 0.00251 -0.03454 0.04423
O7 -0.10348 -0.03236 -0.08841
O8 0.12527 0.02328 -0.04424
O9 0.01217 0.03229 -0.03863
O10 -0.01217 -0.03229 0.03863
O11 -0.03994 -0.00773 0.01733
O12 0.03994 0.00773 -0.01733
O13 0.12527 -0.02328 -0.04424
O14 -0.10348 0.03236 -0.08841
O15 0.06212 0.00070 -0.00331
O16 -0.06212 -0.00070 0.00331
O17 -0.00251 -0.03454 -0.04423
O18 0.00251 0.03454 0.04423
O19 -0.12527 0.02328 0.04424
O20 0.10348 -0.03236 0.08841
O21 0.01217 -0.03229 -0.03863
O22 -0.01217 0.03229 0.03863
O23 -0.03994 0.00773 0.01733
O24 0.03994 -0.00773 -0.01733
Mo1 0.30703 -0.03713 0.16223
Mo2 -0.30703 0.03713 -0.16223
Mo3 0.12210 0.00210 0.11247
Mo4 -0.12210 -0.00210 -0.11247
Mo5 0.30703 0.03713 0.16223
Mo6 -0.30703 -0.03713 -0.16223
Mo7 0.12210 -0.00210 0.11247
Mo8 -0.12210 0.00210 -0.11247
Xe1 0.00071 -0.00134 -0.00004
Xe2 -0.00071 0.00134 0.00004
Xe3 0.00405 0.00427 -0.00002
Xe4 -0.00405 -0.00427 0.00002
Xe5 0.00071 0.00134 -0.00004
Xe6 -0.00071 -0.00134 0.00004
Xe7 0.00405 -0.00427 -0.00002
Xe8 -0.00405 0.00427 0.00002

strain yy -1%
stress -0.5210 -2.2041 -0.3571 0.0000 -0.1134 0.0000
ε∞ 2.976176 3.800125 3.436436 0.000000 -0.138355 0.000000
O1 -0.10886 -0.05045 -0.09409
O2 0.13292 0.01113 -0.05186
O3 -0.05947 0.00066 0.00179
O4 0.05947 -0.00066 -0.00179
O5 0.00230 -0.03473 0.04630
O6 -0.00230 0.03473 -0.04630
O7 0.10886 0.05045 0.09409
O8 -0.13292 -0.01113 0.05186
O9 -0.01198 -0.03376 0.04170
O10 0.01198 0.03376 -0.04170
O11 0.04389 0.00908 -0.01541
O12 -0.04389 -0.00908 0.01541
O13 -0.13292 0.01113 0.05186
O14 0.10886 -0.05045 0.09409
O15 -0.05947 -0.00066 0.00179
O16 0.05947 0.00066 -0.00179
O17 0.00230 0.03473 0.04630
O18 -0.00230 -0.03473 -0.04630
O19 0.13292 -0.01113 -0.05186
O20 -0.10886 0.05045 -0.09409
O21 -0.01198 0.03376 0.04170
O22 0.01198 -0.03376 -0.04170
O23 0.04389 -0.00908 -0.01541
O24 -0.04389 0.00908 0.01541
Mo1 -0.33818 0.04106 -0.17363
Mo2 0.33818 -0.04106 0.17363
Mo3 -0.13998 0.00224 -0.12536
Mo4 0.13998 -0.00224 0.12536
Mo5 -0.33818 -0.04106 -0.17363
Mo6 0.33818 0.04106 0.17363
Mo7 -0.13998 -0.00224 -0.12536
Mo8 0.13998 0.00224 0.12536
Xe1 -0.00085 0.00130 0.00000
Xe2 0.00085 -0.00130 0.00000
Xe3 -0.00470 -0.00493 -0.00034
Xe4 0.00470 0.00493 0.00034
Xe5 -0.00085 -0.00130 0.00000
Xe6 0.00085 0.00130 0.00000
Xe7 -0.00470 0.00493 -0.00034
Xe8 0.00470 -0.00493 0.00034

strain zz +1%
stress 0.3403 0.3415 2.4597 0.0000 -0.2917 0.0000
ε∞ 2.943565 3.815878 3.429485 0.000000 -0.139440 0.000000
O1 0.02726 -0.02848 0.06899
O2 -0.02612 -0.00602 0.04683
O3 0.06547 0.00370 0.01696
O4 -0.06547 -0.00370 -0.01696
O5 0.09305 0.11668 -0.63070
O6 -0.09305 -0.11668 0.63070
O7 -0.02726 0.02848 -0.06899
O8 0.02612 0.00602 -0.04683
O9 0.14700 0.07491 -0.54331
O10 -0.14700 -0.07491 0.54331
O11 -0.06539 0.00297 -0.00513
O12 0.06539 -0.00297 0.00513
O13 0.02612 -0.00602 -0.04683
O14 -0.02726 -0.02848 -0.06899
O15 0.06547 -0.00370 0.01696
O16 -0.06547 0.00370 -0.01696
O17 0.09305 -0.11668 -0.63070
O18 -0.09305 0.11668 0.63070
O19 -0.02612 0.00602 0.04683
O20 0.02726 0.02848 0.06899
O21 0.14700 -0.07491 -0.54331
O22 -0.14700 0.07491 0.54331
O23 -0.06539 -0.00297 -0.00513
O24 0.06539 0.00297 0.00513
Mo1 0.08161 0.12286 -0.60951
Mo2 -0.08161 -0.12286 0.60951
Mo3 0.11450 0.04972 -0.54226
Mo4 -0.11450 -0.04972 0.54226
Mo5 0.08161 -0.12286 -0.60951
Mo6 -0.08161 0.12286 0.60951
Mo7 0.11450 -0.04972 -0.54226
Mo8 -0.11450 0.04972 0.54226
Xe1 -0.00189 0.00057 -0.00073
Xe2 0.00189 -0.00057 0.00073
Xe3 -0.00312 -0.00310 -0.00111
Xe4 0.00312 0.00310 0.00111
Xe5 -0.00189 -0.00057 -0.00073
Xe6 0.00189 0.00057 0.00073
Xe7 -0.00312 0.00310 -0.00111
Xe8 0.00312 -0.00310 0.00111

strain zz -1%
stress -0.3564 -0.3524 -2.6931 0.0000 0.3267 0.0000
ε∞ 2.974949 3.823584 3.415637 0.000000 -0.138582 0.000000
O1 -0.02800 0.02961 -0.07024
O2 0.02337 -0.00173 -0.04854
O3 -0.06281 -0.00365 -0.01978
O4 0.06281 0.00365 0.01978
O5 -0.10307 -0.13185 0.67939
O6 0.10307 0.13185 -0.67939
O7 0.02800 -0.02961 0.07024
O8 -0.02337 0.00173 0.04854
O9 -0.16394 -0.08576 0.58409
O10 0.16394 0.08576 -0.58409
O11 0.06970 -0.00221 0.00829
O12 -0.06970 0.00221 -0.00829
O13 -0.02337 -0.00173 0.04854
O14 0.02800 0.02961 0.07024
O15 -0.06281 0.00365 -0.01978
O16 0.06281 -0.00365 0.01978
O17 -0.10307 0.13185 0.67939
O18 0.10307 -0.13185 -0.67939
O19 0.02337 0.00173 -0.04854
O20 -0.02800 -0.02961 -0.07024
O21 -0.16394 0.08576 0.58409
O22 0.16394 -0.08576 -0.58409
O23 0.06970 0.00221 0.00829
O24 -0.06970 -0.00221 -0.00829
Mo1 -0.09019 -0.13683 0.66153
Mo2 0.09019 0.13683 -0.66153
Mo3 -0.13380 -0.05745 0.58525
Mo4 0.13380 0.05745 -0.58525
Mo5 -0.09019 0.13683 0.66153
Mo6 0.09019 -0.13683 -0.66153
Mo7 -0.13380 0.05745 0.58525
Mo8 0.13380 -0.05745 -0.58525
Xe1 0.00178 -0.00091 0.00067
Xe2 -0.00178 0.00091 -0.00067
Xe3 0.00332 0.00327 0.00083
Xe4 -0.00332 -0.00327 -0.00083
Xe5 0.00178 0.00091 0.00067
Xe6 -0.00178 -0.00091 -0.00067
Xe7 0.00332 -0.00327 0.00083
Xe8 -0.00332 0.00327 -0.00083

strain yz +2%
stress -0.0007 -0.0144 -0.0027 0.7738 -0.0002 0.2165
ε∞ 2.959244 3.820921 3.423374 0.018675 -0.139205 -0.002429
O1 -0.08272 0.12497 -0.12452
O2 -0.01603 0.00768 0.03735
O3 0.01124 0.00235 -0.00788
O4 -0.01124 -0.00235 0.00788
O5 -0.01579 -0.04885 0.19511
O6 0.01579 0.04885 -0.19511
O7 0.08272 -0.12497 0.12452
O8 0.01603 -0.00768 -0.03735
O9 -0.01812 -0.01614 0.09594
O10 0.01812 0.01614 -0.09594
O11 -0.00107 0.02791 0.02574
O12 0.00107 -0.02791 -0.02574
O13 -0.01285 -0.02727 0.04087
O14 -0.07284 -0.11160 -0.11948
O15 -0.00652 0.00287 0.00617
O16 0.00652 -0.00287 -0.00617
O17 0.02015 -0.04805 -0.19218
O18 -0.02015 0.04805 0.19218
O19 0.01285 0.02727 -0.04087
O20 0.07284 0.11160 0.11948
O21 0.02020 -0.01584 -0.09825
O22 -0.02020 0.01584 0.09825
O23 0.00442 0.02762 -0.02293
O24 -0.00442 -0.02762 0.02293
Mo1 -0.00766 0.31711 0.32186
Mo2 0.00766 -0.31711 -0.32186
Mo3 -0.02391 0.24257 0.19147
Mo4 0.02391 -0.24257 -0.19147
Mo5 0.00019 0.33024 -0.31762
Mo6 -0.00019 -0.33024 0.31762
Mo7 0.02109 0.24878 -0.19146
Mo8 -0.02109 -0.24878 0.19146
Xe1 0.00295 0.00014 0.00111
Xe2 -0.00295 -0.00014 -0.00111
Xe3 0.00139 -0.00026 -0.00518
Xe4 -0.00139 0.00026 0.00518
Xe5 -0.00150 -0.00018 -0.00071
Xe6 0.00150 0.00018 0.00071
Xe7 -0.00056 0.00043 0.00519
Xe8 0.00056 -0.00043 -0.00519

strain yz -2%
stress -0.0007 -0.0144 -0.0027 -0.7738 -0.0002 -0.2165
ε∞ 2.959277 3.820935 3.423450 -0.018679 -0.139202 0.002380
O1 0.07284 -0.11160 0.11948
O2 0.01285 -0.02727 -0.04087
O3 -0.00652 -0.00287 0.00617
O4 0.00652 0.00287 -0.00617
O5 0.02015 0.04805 -0.19218
O6 -0.02015 -0.04805 0.19218
O7 -0.07284 0.11160 -0.11948
O8 -0.01285 0.02727 0.04087
O9 0.02020 0.01585 -0.09826
O10 -0.02020 -0.01585 0.09826
O11 0.00442 -0.02762 -0.02293
O12 -0.00442 0.02762 0.02293
O13 0.01603 0.00768 -0.03735
O14 0.08272 0.12497 0.12452
O15 0.01124 -0.00235 -0.00788
O16 -0.01124 0.00235 0.00788
O17 -0.01579 0.04885 0.19511
O18 0.01579 -0.04885 -0.19511
O19 -0.01603 -0.00768 0.03735
O20 -0.08272 -0.12497 -0.12452
O21 -0.01812 0.01614 0.09595
O22 0.01812 -0.01614 -0.09595
O23 -0.00107 -0.02791 0.02574
O24 0.00107 0.02791 -0.02574
Mo1 0.00019 -0.33024 -0.31762
Mo2 -0.00019 0.33024 0.31762
Mo3 0.02109 -0.24878 -0.19146
Mo4 -0.02109 0.24878 0.19146
Mo5 -0.00766 -0.31711 0.32186
Mo6 0.00766 0.31711 -0.32186
Mo7 -0.02391 -0.24257 0.19147
Mo8 0.02391 0.24257 -0.19147
Xe1 -0.00150 0.00018 -0.00071
Xe2 0.00150 -0.00018 0.00071
Xe3 -0.00056 -0.00043 0.00519
Xe4 0.00056 0.00043 -0.00519
Xe5 0.00295 -0.00014 0.00111
Xe6 -0.00295 0.00014 -0.00111
Xe7 0.00139 0.00026 -0.00518
Xe8 -0.00139 -0.00026 0.00518

strain xz +2%
stress -0.1058 0.2108 -0.6238 0.0000 0.6755 0.0000
ε∞ 2.953135 3.807590 3.407731 0.000000 -0.122740 0.000000
O1 0.06348 -0.03677 0.06713
O2 -0.01088 -0.01072 -0.04850
O3 0.00040 0.00092 0.12295
O4 -0.00040 -0.00092 -0.12295
O5 -0.07321 -0.02591 0.16991
O6 0.07321 0.02591 -0.16991
O7 -0.06348 0.03677 -0.06713
O8 0.01088 0.01072 0.04850
O9 -0.13329 -0.03454 0.22444
O10 0.13329 0.03454 -0.22444
O11 0.07231 0.02271 -0.09622
O12 -0.07231 -0.02271 0.09622
O13 0.01088 -0.01072 0.04850
O14 -0.06348 -0.03677 -0.06713
O15 0.00040 -0.00092 0.12295
O16 -0.00040 0.00092 -0.12295
O17 -0.07321 0.02591 0.16991
O18 0.07321 -0.02591 -0.16991
O19 -0.01088 0.01072 -0.04850
O20 0.06348 0.03677 0.06713
O21 -0.13329 0.03454 0.22444
O22 0.13329 -0.03454 -0.22444
O23 0.07231 -0.02271 -0.09622
O24 -0.07231 0.02271 0.09622
Mo1 0.09233 0.02415 0.18408
Mo2 -0.09233 -0.02415 -0.18408
Mo3 -0.10712 -0.04819 0.18290
Mo4 0.10712 0.04819 -0.18290
Mo5 0.09233 -0.02415 0.18408
Mo6 -0.09233 0.02415 -0.18408
Mo7 -0.10712 0.04819 0.18290
Mo8 0.10712 -0.04819 -0.18290
Xe1 0.00148 0.00198 -0.00665
Xe2 -0.00148 -0.00198 0.00665
Xe3 0.00069 0.00182 -0.00667
Xe4 -0.00069 -0.00182 0.00667
Xe5 0.00148 -0.00198 -0.00665
Xe6 -0.00148 0.00198 0.00665
Xe7 0.00069 -0.00182 -0.00667
Xe8 -0.00069 0.00182 0.00667

strain xz -2%
stress 0.1150 -0.2110 0.6100 0.0000 -0.6873 0.0000
ε∞ 2.966568 3.833520 3.437944 0.000000 -0.155701 0.000000
O1 -0.06410 0.04203 -0.06756
O2 0.00714 0.00597 0.04779
O3 0.00730 -0.00149 -0.12220
O4 -0.00730 0.00149 0.12220
O5 0.07027 0.02381 -0.17235
O6 -0.07027 -0.02381 0.17235
O7 0.06410 -0.04203 0.06756
O8 -0.00714 -0.00597 -0.04779
O9 0.13150 0.03057 -0.21527
O10 -0.13150 -0.03057 0.21527
O11 -0.07493 -0.02142 0.09659
O12 0.07493 0.02142 -0.09659
O13 -0.00714 0.00597 -0.04779
O14 0.06410 0.04203 0.06756
O15 0.00730 0.00149 -0.12220
O16 -0.00730 -0.00149 0.12220
O17 0.07027 -0.02381 -0.17235
O18 -0.07027 0.02381 0.17235
O19 0.00714 -0.00597 0.04779
O20 -0.06410 -0.04203 -0.06756
O21 0.13150 -0.03057 -0.21527
O22 -0.13150 0.03057 0.21527
O23 -0.07493 0.02142 0.09659
O24 0.07493 -0.02142 -0.09659
Mo1 -0.09743 -0.03049 -0.18314
Mo2 0.09743 0.03049 0.18314
Mo3 0.09663 0.04637 -0.17556
Mo4 -0.09663 -0.04637 0.17556
Mo5 -0.09743 0.03049 -0.18314
Mo6 0.09743 -0.03049 0.18314
Mo7 0.09663 -0.04637 -0.17556
Mo8 -0.09663 0.04637 0.17556
Xe1 -0.00124 -0.00199 0.00665
Xe2 0.00124 0.00199 -0.00665
Xe3 0.00002 -0.00195 0.00634
Xe4 -0.00002 0.00195 -0.00634
Xe5 -0.00124 0.00199 0.00665
Xe6 0.00124 -0.00199 -0.00665
Xe7 0.00002 0.00195 0.00634
Xe8 -0.00002 -0.00195 -0.00634

strain xy +2%
stress 0.0050 -0.0310 -0.0025 0.2166 -0.0033 0.8695
ε∞ 2.959412 3.821180 3.422368 -0.005262 -0.139029 0.019250
O1 -0.04225 0.11015 -0.07364
O2 -0.07288 -0.15088 0.02220
O3 0.03215 0.08967 -0.00201
O4 -0.03215 -0.08967 0.00201
O5 0.03028 -0.02633 -0.02242
O6 -0.03028 0.02633 0.02242
O7 0.04225 -0.11015 0.07364
O8 0.07288 0.15088 -0.02220
O9 0.02170 0.03710 -0.01912
O10 -0.02170 -0.03710 0.01912
O11 -0.03973 0.03612 0.02431
O12 0.03973 -0.03612 -0.02431
O13 -0.08569 0.16535 0.02059
O14 -0.03097 -0.09784 -0.06556
O15 -0.02286 0.08855 -0.00079
O16 0.02286 -0.08855 0.00079
O17 -0.03169 -0.02503 0.02565
O18 0.03169 0.02503 -0.02565
O19 0.08569 -0.16535 -0.02059
O20 0.03097 0.09784 0.06556
O21 -0.02103 0.03724 0.02014
O22 0.02103 -0.03724 -0.02014
O23 0.03165 0.03583 -0.02158
O24 -0.03165 -0.03583 0.02158
Mo1 -0.06899 0.56253 0.03659
Mo2 0.06899 -0.56253 -0.03659
Mo3 -0.02169 0.40891 0.01682
Mo4 0.02169 -0.40891 -0.01682
Mo5 0.04351 0.55917 -0.04182
Mo6 -0.04351 -0.55917 0.04182
Mo7 0.01720 0.40932 -0.01526
Mo8 -0.01720 -0.40932 0.01526
Xe1 0.00061 0.00116 0.00179
Xe2 -0.00061 -0.00116 -0.00179
Xe3 0.00012 0.00827 0.00105
Xe4 -0.00012 -0.00827 -0.00105
Xe5 -0.00194 0.00137 -0.00236
Xe6 0.00194 -0.00137 0.00236
Xe7 0.00002 0.00902 -0.00181
Xe8 -0.00002 -0.00902 0.00181

strain xy -2%
stress 0.0050 -0.0310 -0.0025 -0.2166 -0.0033 -0.8695
ε∞ 2.959398 3.821041 3.422437 0.005239 -0.139086 -0.019243
O1 0.03097 -0.09784 0.06556
O2 0.08569 0.16535 -0.02059
O3 -0.02286 -0.08855 -0.00079
O4 0.02286 0.08855 0.00079
O5 -0.03169 0.02503 0.02565
O6 0.03169 -0.02503 -0.02565
O7 -0.03097 0.09784 -0.06556
O8 -0.08569 -0.16535 0.02059
O9 -0.02103 -0.03724 0.02014
O10 0.02103 0.03724 -0.02014
O11 0.03164 -0.03583 -0.02158
O12 -0.03164 0.03583 0.02158
O13 0.07288 -0.15088 -0.02220
O14 0.04225 0.11015 0.07364
O15 0.03215 -0.08967 -0.00201
O16 -0.03215 0.08967 0.00201
O17 0.03028 0.02633 -0.02242
O18 -0.03028 -0.02633 0.02242
O19 -0.07288 0.15088 0.02220
O20 -0.04225 -0.11015 -0.07364
O21 0.02170 -0.03710 -0.01912
O22 -0.02170 0.03710 0.01912
O23 -0.03973 -0.03612 0.02431
O24 0.03973 0.03612 -0.02431
Mo1 0.04351 -0.55917 -0.04182
Mo2 -0.04351 0.55917 0.04182
Mo3 0.01720 -0.40932 -0.01526
Mo4 -0.01720 0.40932 0.01526
Mo5 -0.06899 -0.56253 0.03659
Mo6 0.06899 0.56253 -0.03659
Mo7 -0.02169 -0.40891 0.01682
Mo8 0.02169 0.40891 -0.01682
Xe1 -0.00194 -0.00137 -0.00236
Xe2 0.00194 0.00137 0.00236
Xe3 0.00002 -0.00902 -0.00181
Xe4 -0.00002 0.00902 0.00181
Xe5 0.00061 -0.00116 0.00179
Xe6 -0.00061 0.00116 -0.00179
Xe7 0.00012 -0.00827 0.00105
Xe8 -0.00012 0.00827 -0.00105
```

For the strain xx, ε∞ xx has the slope (2.955120 − 2.963617)/0.02 = -0.4249. The slope of the inverse is −ε∞⁻¹ (slope) ε∞⁻¹. Here and for the indices, ε∞ is the unstrained one of the permittivity's run, from a mesh of 4×3×2, whose xx, yy, zz, yz, xz and xy are 2.9587, 3.8196, 3.4217, 0.0000, -0.1391, 0.0000. With the light's pairs xx, yy, zz, yz, xz and xy as rows and the strains as columns, and averaged over the symmetry, p with the atoms held is:

```
 0.049   0.193   0.180   0.000   0.031   0.000
-0.005  -0.144   0.026   0.000   0.044   0.000
 0.068   0.124  -0.059   0.000   0.058   0.000
 0.000   0.000   0.000  -0.071   0.000   0.017
 0.004   0.019   0.009   0.000  -0.077   0.000
 0.000   0.000   0.000   0.007   0.000  -0.084
```

The strain's forces shift the atoms by the inverse of the force constants times those forces, and the Raman tensors turn the shifts into a further change of ε∞, 4π/V times their product. That adds:

```
 0.416   0.121   0.071   0.000   0.004   0.000
 0.217   0.062   0.339   0.000  -0.060   0.000
 0.149  -0.017   0.756   0.000  -0.119   0.000
 0.000   0.000   0.000   0.003   0.000  -0.011
 0.017   0.063  -0.056   0.000   0.071   0.000
 0.000   0.000   0.000  -0.004   0.000   0.080
```

So the whole tensor is:

```
 0.465   0.314   0.251   0.000   0.035   0.000
 0.212  -0.081   0.366   0.000  -0.015   0.000
 0.217   0.107   0.698   0.000  -0.061   0.000
 0.000   0.000   0.000  -0.068   0.000   0.006
 0.020   0.082  -0.047   0.000  -0.007   0.000
 0.000   0.000   0.000   0.003   0.000  -0.004
```

The strain yy was repeated from a mesh of 6×5×3, which returned these values of ε∞ for its two senses:

```
2.942248 3.841589 3.408157 0.000000 -0.139541 0.000000
2.975601 3.799776 3.436842 0.000000 -0.138496 0.000000
```

Its largest entry is p₃₃ = 0.698. The entries with the atoms held miss the crystal's symmetry by up to 0.0002, the tests of the frequencies move the ions' part by up to 0.0044, and the Raman tensors' error by up to 0.0162. That repeat moves its column by up to 0.0007. In quadrature, and rounded up, that is ±0.017. The cutoff and the size of the strains weren't tested.

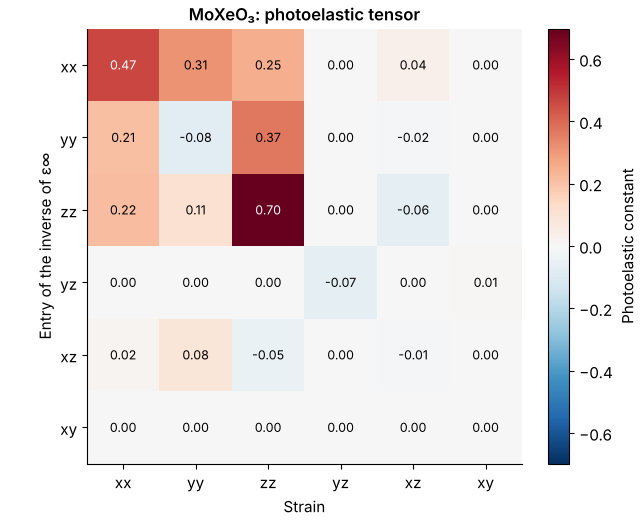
The photoelastic constants of polymorph S227 of MoXeO3, with the atoms free: the change of each entry of the inverse of ε∞ for each strain.

The same stresses and forces give the elastic constants in GPa, with the atoms free:

```
16.0   4.8   4.9   0.0   0.0   0.0
 4.8  64.9   6.5   0.0  -0.4   0.0
 4.9   6.5  44.1   0.0  -3.3   0.0
 0.0   0.0   0.0  26.4   0.0  -1.4
 0.0  -0.4  -3.3   0.0   4.1   0.0
 0.0   0.0   0.0  -1.4   0.0   4.4
```

Their inverse gives the strains for a pressure of 1 GPa as -5.4764, -0.9792, -1.6291, 0.0000, -1.4343, 0.0000%. Through p, ε∞ then changes by 0.28969, 0.24168 and 0.27392 along x, y and z, and over 2n that is 0.08421, 0.06183 and 0.07404 in the index for each GPa.

Sound bends light in proportion to n⁶p²/ρv³. The density ρ is 4159 kg/m³, and the speed v of a compression along each axis, taken as √(C/ρ) with that axis's own constant, is 1959, 3951 and 3255 m/s. With the light's polarisation as rows and the sound's direction as columns, the figures in 10⁻¹⁵ s³/kg are:

```
179.15    9.97   11.38
 80.32    1.44   51.92
 60.32    1.78  136.00
```

That leaves out the coupling to shear waves along an axis of low symmetry.

The error bars are numerical, and rounded up. They leave out the functional's own error, which is usually the larger, and all effects of temperature.

```
Our DFT code, r²SCAN+rVV10, the stress and forces of a strained cell: 40 atoms (P2_1/c at rest), 5×4×2 k-points, 500 eV, 7 s (median of 12 runs) on one NVIDIA GB200 GPU
Our DFT code, r²SCAN, ε∞ of a strained cell: 40 atoms (P2_1/c at rest), 4×3×2 k-points, 500 eV, 80 s (median of 12 runs) on one NVIDIA GB200 GPU
Our DFT code, r²SCAN, ε∞ of a strained cell, from a finer mesh: 40 atoms (P2_1/c at rest), 6×5×3 k-points, 500 eV, 3.2 min (median of 2 runs) on one NVIDIA GB200 GPU
```
